# The electronic properties of each polymorph of Na5Zn3CuSi3Se3Cl18

The nominal charges in Na5Zn3CuSi3Se3Cl18 are Na +1, Zn +2, Cu +1, Si +4, Se -2 and Cl -1. A search with a learned interatomic potential found its low states, of which a few were chosen to stand for the rest. The states were relaxed in DFT (VASP 6.6.1, r²SCAN+rVV10, PAW, a cutoff of 600 eV, no spin-orbit coupling and no U), keeping their symmetry. They were picked by the potential's energies, as the lowest states of the close polymorphs and of some unlike ones, with samples of the orderings, so some low states are left out. The relaxations used a coarser k-mesh than the final energies and bands. A structure is given by its space group, its conventional cell in Å and degrees, and one atom of each site, with its Wyckoff position and fractional coordinates. Wave vectors and meshes refer to the primitive cell that was calculated, which isn't always the one printed. An atom's neighbours are those within 1.2 times the distance of its nearest, with each distance scaled by the two atoms' covalent radii, and any within the sum of those radii.

The states, with their space group (at a looser tolerance than in the listed structures), their energy in meV per atom above the lowest in DFT and in the learned potential, their volume in Å³/atom, and their r²SCAN+rVV10 gap in eV:
F1-1 (one ordering of polymorph F1), P1: 0.0, 0.0, 25.26, 2.99 (5.85 in the hybrid)
F3-1 (one ordering of polymorph F3), P1: +4.5, +3.6, 26.12, 3.08 (6.14 in the hybrid)
S11 (an ordered state), P1: +5.2, +4.7, 25.34, 3.00 (5.90 in the hybrid)
S10 (an ordered state), P1: +5.3, +4.5, 25.53, 3.00 (5.92 in the hybrid)
S7 (an ordered state), P1: +5.5, +4.0, 26.39, 3.04 (6.00 in the hybrid)
F2-1 (one ordering of polymorph F2), P1: +5.5, +3.6, 26.19, 2.99 (5.98 in the hybrid)
S5 (an ordered state), P1: +5.7, +3.9, 26.31, 3.05 (6.11 in the hybrid)
S13 (an ordered state), P1: +6.2, +5.5, 25.47, 2.95 (6.10 in the hybrid)
S19 (an ordered state of polymorph S20), P1: +7.8, +6.0, 26.18, 2.83 (5.74 in the hybrid)
S20 (an ordered state), P1: +7.8, +6.1, 26.16, 2.81 (5.71 in the hybrid)
S4 (an ordered state), P1: +8.0, +3.8, 26.47, 3.51 (6.17 in the hybrid)
S6 (an ordered state of polymorph S4), P1: +8.1, +4.0, 26.34, 3.55 (6.22 in the hybrid)
S16 (an ordered state), P1: +8.6, +5.8, 26.44, 3.45 (6.12 in the hybrid)
F3-3 (an ordering of polymorph F3), P1: +12.0, +10.7, 26.03, 3.02 (6.02 in the hybrid)
F1-SQS (a special quasirandom structure of polymorph F1), P1: +17.9, +16.6, 25.57, 2.63 (5.84 in the hybrid)
S167 (an ordered state), P1: +19.8, +14.8, 28.38, 2.88 (5.89 in the hybrid)
S818 (an ordered state), P1: +30.5, +26.7, 27.66, 2.17 (4.84 in the hybrid)
The hybrid's share of exact exchange is 1/ε∞. For S4, S167, S818, S19, S20, S5, S16, F2-1, F3-1, F3-3, S6, S13, S7, S10 and S11 it was taken from another low structure's ε∞. Any other ordering takes its framework's.

The polymorphs in DFT, with the static energy of the lowest state calculated for each, in meV per atom above the lowest of all and then against the competing mixture:
F1: 0.0, +80.8
F3: +4.5, +85.3
S11: +5.2, +86.0
S10: +5.3, +86.1
S7: +5.5, +86.3
F2: +5.5, +86.3
S5: +5.7, +86.5
S13: +6.2, +87.0
S20: +7.8, +88.6
S4: +8.0, +88.8
S16: +8.6, +89.4
S167: +19.8, +100.5
S818: +30.5, +111.3
In static DFT Na5Zn3CuSi3Se3Cl18 lies 80.8 meV/atom above NaCl, ZnSe, Na2ZnCl4, Cu, Cu3Se2 and SiCl4, which are DFT's lowest mixture of the solids that the potential put in a mixture at any temperature. With the potential's free energies shifted by DFT, the lowest polymorph with DFT and its free energy above the products in meV per atom are F1 at +78.1 at 100 K, F1 at +76.0 at 300 K, F1 at +94.4 at 450 K, F1 at +112.0 at 600 K and S20 at +141.8 at 900 K. On that basis, at 100 K Na5Zn3CuSi3Se3Cl18 is unstable, and would split into Cu, Cu3Se2, Na2ZnCl4, NaCl, SiCl4 and ZnSe; at 300, 450, 600 and 900 K it is unstable, and would split into Cu, Cu3Se2, Na2ZnCl4, NaCl, ZnSe and SiCl4 gas.

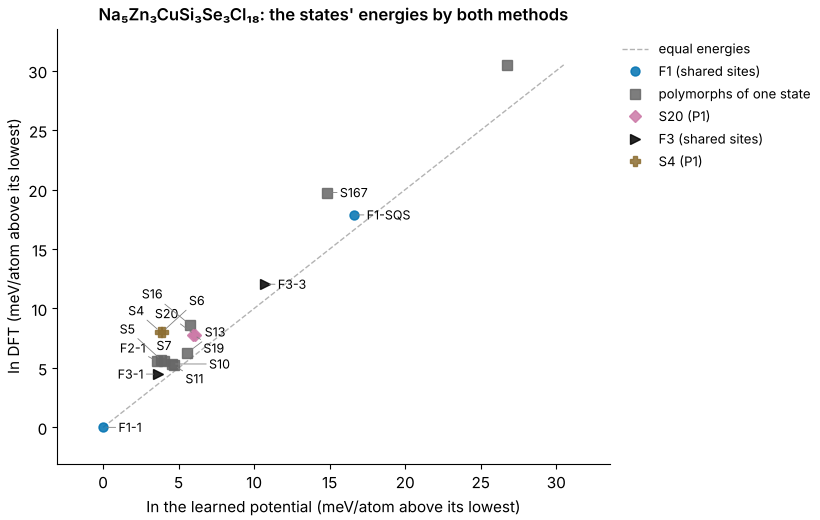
The static energies of the 17 states relaxed in r²SCAN+rVV10 against the learned potential's, by polymorph. Both put F1-1 lowest. After a common shift the two differ by 1.4 meV/atom, as a root mean square.

## Each polymorph's properties

Each polymorph has its own properties, averaged over its own orderings and no others. An ordering's share is the potential's, for all the orderings that it stands for, times the Boltzmann factor of what DFT changes in the energy of its cell. Where one ordering's DFT energy is rough, its polymorph keeps the potential's shares, and DFT moves no weight. An error of 1 meV per atom in a large cell is several kT, so DFT's shares can fall on one ordering by chance, and the average under the potential's own shares follows in brackets. The spread is that over the orderings. The polymorphs' properties are for static structures, with no thermal expansion and no shift of the gap by vibrations.

Polymorph F1, from its one ordering with a weight in DFT, F1-1:
volume: 25.26 Å³/atom
r²SCAN+rVV10 gap: 2.991 eV
r²SCAN+rVV10 direct gap: 2.994 eV
gap in the hybrid: 5.845 eV
mean inverse hole mass: 0.11 per electron mass
mean inverse electron mass: 2.03 per electron mass
framework's ε∞: 2.90

Polymorph F3 at 100 K: F3-1 100%. That is 1.0 effective orderings, and the weights are the potential's.
volume: 26.12 Å³/atom
r²SCAN+rVV10 gap: 3.081 eV
r²SCAN+rVV10 direct gap: 3.081 eV
gap in the hybrid: 6.138 eV
mean inverse hole mass: 0.01 per electron mass
mean inverse electron mass: 2.02 per electron mass

Polymorph F3 at 200 K: F3-1 100%. That is 1.0 effective orderings, and the weights are the potential's.
volume: 26.12 Å³/atom, spread 0.00 (26.12)
r²SCAN+rVV10 gap: 3.081 eV, spread 0.000 (3.081)
r²SCAN+rVV10 direct gap: 3.081 eV, spread 0.000 (3.081)
gap in the hybrid: 6.138 eV, spread 0.000 (6.138)
mean inverse hole mass: 0.01 per electron mass
mean inverse electron mass: 2.02 per electron mass

Polymorph F3 at 300 K: F3-1 100%. That is 1.0 effective orderings, and DFT moved under 0.05% of the weight.
volume: 26.12 Å³/atom, spread 0.00 (26.12)
r²SCAN+rVV10 gap: 3.081 eV, spread 0.001 (3.081)
r²SCAN+rVV10 direct gap: 3.081 eV, spread 0.001 (3.081)
gap in the hybrid: 6.138 eV, spread 0.001 (6.138)
mean inverse hole mass: 0.01 per electron mass, spread 0.00 (0.01)
mean inverse electron mass: 2.02 per electron mass, spread 0.00 (2.02)

Polymorph F3 at 450 K: F3-1 100%. That is 1.0 effective orderings, and DFT moved 0.2% of the weight.
volume: 26.12 Å³/atom, spread 0.01 (26.12)
r²SCAN+rVV10 gap: 3.081 eV, spread 0.004 (3.080)
r²SCAN+rVV10 direct gap: 3.081 eV, spread 0.003 (3.080)
gap in the hybrid: 6.138 eV, spread 0.007 (6.137)
mean inverse hole mass: 0.01 per electron mass, spread 0.00 (0.01)
mean inverse electron mass: 2.02 per electron mass, spread 0.00 (2.02)

Polymorph F3 at 600 K: F3-1 98%, F3-3 1.8%. That is 1.0 effective orderings, and DFT moved 0.6% of the weight.
volume: 26.12 Å³/atom, spread 0.01 (26.12)
r²SCAN+rVV10 gap: 3.080 eV, spread 0.008 (3.079)
r²SCAN+rVV10 direct gap: 3.080 eV, spread 0.007 (3.079)
gap in the hybrid: 6.136 eV, spread 0.016 (6.135)
mean inverse hole mass: 0.01 per electron mass, spread 0.00 (0.01)
mean inverse electron mass: 2.02 per electron mass, spread 0.00 (2.02)

Polymorph F3 at 750 K: F3-1 95%, F3-3 4.6%. That is 1.1 effective orderings, and DFT moved 1.1% of the weight.
volume: 26.11 Å³/atom, spread 0.02 (26.11)
r²SCAN+rVV10 gap: 3.078 eV, spread 0.012 (3.077)
r²SCAN+rVV10 direct gap: 3.078 eV, spread 0.012 (3.078)
gap in the hybrid: 6.132 eV, spread 0.025 (6.131)
mean inverse hole mass: 0.01 per electron mass, spread 0.00 (0.01)
mean inverse electron mass: 2.02 per electron mass, spread 0.01 (2.02)

Polymorph F3 at 900 K: F3-1 91%, F3-3 8.6%. That is 1.2 effective orderings, and DFT moved 1.6% of the weight.
volume: 26.11 Å³/atom, spread 0.02 (26.11)
r²SCAN+rVV10 gap: 3.076 eV, spread 0.016 (3.075)
r²SCAN+rVV10 direct gap: 3.076 eV, spread 0.016 (3.075)
gap in the hybrid: 6.128 eV, spread 0.033 (6.126)
mean inverse hole mass: 0.02 per electron mass, spread 0.01 (0.02)
mean inverse electron mass: 2.02 per electron mass, spread 0.01 (2.02)

Polymorph F3 at 1050 K: F3-1 87%, F3-3 13%. That is 1.3 effective orderings, and DFT moved 2.0% of the weight.
volume: 26.11 Å³/atom, spread 0.03 (26.11)
r²SCAN+rVV10 gap: 3.073 eV, spread 0.020 (3.072)
r²SCAN+rVV10 direct gap: 3.073 eV, spread 0.019 (3.072)
gap in the hybrid: 6.122 eV, spread 0.040 (6.120)
mean inverse hole mass: 0.02 per electron mass, spread 0.01 (0.02)
mean inverse electron mass: 2.02 per electron mass, spread 0.01 (2.02)

Polymorph F3 at 1200 K: F3-1 82%, F3-3 18%. That is 1.4 effective orderings, and DFT moved 2.2% of the weight.
volume: 26.10 Å³/atom, spread 0.03 (26.10)
r²SCAN+rVV10 gap: 3.070 eV, spread 0.022 (3.069)
r²SCAN+rVV10 direct gap: 3.071 eV, spread 0.022 (3.069)
gap in the hybrid: 6.117 eV, spread 0.045 (6.114)
mean inverse hole mass: 0.02 per electron mass, spread 0.01 (0.02)
mean inverse electron mass: 2.02 per electron mass, spread 0.01 (2.02)

Polymorph F3 at 1500 K: F3-1 73%, F3-3 27%. That is 1.6 effective orderings, and DFT moved 2.3% of the weight.
volume: 26.10 Å³/atom, spread 0.04 (26.09)
r²SCAN+rVV10 gap: 3.065 eV, spread 0.026 (3.064)
r²SCAN+rVV10 direct gap: 3.066 eV, spread 0.025 (3.064)
gap in the hybrid: 6.106 eV, spread 0.052 (6.104)
mean inverse hole mass: 0.02 per electron mass, spread 0.01 (0.02)
mean inverse electron mass: 2.03 per electron mass, spread 0.01 (2.03)

Polymorph F3 at 1800 K: F3-1 66%, F3-3 34%. That is 1.8 effective orderings, and DFT moved 2.2% of the weight.
volume: 26.09 Å³/atom, spread 0.04 (26.09)
r²SCAN+rVV10 gap: 3.061 eV, spread 0.028 (3.060)
r²SCAN+rVV10 direct gap: 3.062 eV, spread 0.027 (3.060)
gap in the hybrid: 6.098 eV, spread 0.056 (6.095)
mean inverse hole mass: 0.02 per electron mass, spread 0.01 (0.02)
mean inverse electron mass: 2.03 per electron mass, spread 0.01 (2.03)

Polymorph S11, which is taken as one ordered structure:
volume: 25.34 Å³/atom
r²SCAN+rVV10 gap: 2.999 eV
r²SCAN+rVV10 direct gap: 2.999 eV
gap in the hybrid: 5.904 eV
mean inverse hole mass: 0.13 per electron mass
mean inverse electron mass: 1.99 per electron mass

Polymorph S10, which is taken as one ordered structure:
volume: 25.53 Å³/atom
r²SCAN+rVV10 gap: 2.999 eV
r²SCAN+rVV10 direct gap: 2.999 eV
gap in the hybrid: 5.915 eV
mean inverse hole mass: 0.12 per electron mass
mean inverse electron mass: 2.10 per electron mass

Polymorph S7, which is taken as one ordered structure:
volume: 26.39 Å³/atom
r²SCAN+rVV10 gap: 3.035 eV
r²SCAN+rVV10 direct gap: 3.038 eV
gap in the hybrid: 6.002 eV
mean inverse hole mass: 0.11 per electron mass
mean inverse electron mass: 2.03 per electron mass

Polymorph F2, from its one ordering with a weight in DFT, F2-1:
volume: 26.19 Å³/atom
r²SCAN+rVV10 gap: 2.989 eV
r²SCAN+rVV10 direct gap: 2.991 eV
gap in the hybrid: 5.984 eV
mean inverse hole mass: 0.10 per electron mass
mean inverse electron mass: 2.12 per electron mass

Polymorph S5, which is taken as one ordered structure:
volume: 26.31 Å³/atom
r²SCAN+rVV10 gap: 3.055 eV
r²SCAN+rVV10 direct gap: 3.055 eV
gap in the hybrid: 6.108 eV
mean inverse hole mass: 0.04 per electron mass
mean inverse electron mass: 2.15 per electron mass

Polymorph S13, which is taken as one ordered structure:
volume: 25.47 Å³/atom
r²SCAN+rVV10 gap: 2.953 eV
r²SCAN+rVV10 direct gap: 2.953 eV
gap in the hybrid: 6.104 eV
mean inverse hole mass: 0.07 per electron mass
mean inverse electron mass: 2.10 per electron mass

Polymorph S20, which is taken as one ordered structure:
volume: 26.16 Å³/atom
r²SCAN+rVV10 gap: 2.809 eV
r²SCAN+rVV10 direct gap: 2.809 eV
gap in the hybrid: 5.714 eV
mean inverse hole mass: 0.13 per electron mass
mean inverse electron mass: 2.14 per electron mass

Polymorph S4 at 100 K, from its state S4 alone, its lowest in free energy:
volume: 26.47 Å³/atom
r²SCAN+rVV10 gap: 3.508 eV
r²SCAN+rVV10 direct gap: 3.524 eV
gap in the hybrid: 6.168 eV
mean inverse hole mass: 0.04 per electron mass
mean inverse electron mass: 2.06 per electron mass

Polymorph S4 at 200 K, from its state S6 alone, its lowest in free energy:
volume: 26.34 Å³/atom
r²SCAN+rVV10 gap: 3.552 eV
r²SCAN+rVV10 direct gap: 3.567 eV
gap in the hybrid: 6.219 eV
mean inverse hole mass: 0.03 per electron mass
mean inverse electron mass: 2.05 per electron mass

Polymorph S4 at 300 K, from its state S6 alone, its lowest in free energy:
volume: 26.34 Å³/atom
r²SCAN+rVV10 gap: 3.552 eV
r²SCAN+rVV10 direct gap: 3.567 eV
gap in the hybrid: 6.219 eV
mean inverse hole mass: 0.03 per electron mass
mean inverse electron mass: 2.05 per electron mass

Polymorph S4 at 450 K, from its state S6 alone, its lowest in free energy:
volume: 26.34 Å³/atom
r²SCAN+rVV10 gap: 3.552 eV
r²SCAN+rVV10 direct gap: 3.567 eV
gap in the hybrid: 6.219 eV
mean inverse hole mass: 0.03 per electron mass
mean inverse electron mass: 2.05 per electron mass

Polymorph S4 at 600 K, from its state S6 alone, its lowest in free energy:
volume: 26.34 Å³/atom
r²SCAN+rVV10 gap: 3.552 eV
r²SCAN+rVV10 direct gap: 3.567 eV
gap in the hybrid: 6.219 eV
mean inverse hole mass: 0.03 per electron mass
mean inverse electron mass: 2.05 per electron mass

Polymorph S4 at 750 K, from its state S6 alone, its lowest in free energy:
volume: 26.34 Å³/atom
r²SCAN+rVV10 gap: 3.552 eV
r²SCAN+rVV10 direct gap: 3.567 eV
gap in the hybrid: 6.219 eV
mean inverse hole mass: 0.03 per electron mass
mean inverse electron mass: 2.05 per electron mass

Polymorph S4 at 900 K, from its state S6 alone, its lowest in free energy:
volume: 26.34 Å³/atom
r²SCAN+rVV10 gap: 3.552 eV
r²SCAN+rVV10 direct gap: 3.567 eV
gap in the hybrid: 6.219 eV
mean inverse hole mass: 0.03 per electron mass
mean inverse electron mass: 2.05 per electron mass

Polymorph S4 at 1050 K, from its state S6 alone, its lowest in free energy:
volume: 26.34 Å³/atom
r²SCAN+rVV10 gap: 3.552 eV
r²SCAN+rVV10 direct gap: 3.567 eV
gap in the hybrid: 6.219 eV
mean inverse hole mass: 0.03 per electron mass
mean inverse electron mass: 2.05 per electron mass

Polymorph S4 at 1200 K, from its state S6 alone, its lowest in free energy:
volume: 26.34 Å³/atom
r²SCAN+rVV10 gap: 3.552 eV
r²SCAN+rVV10 direct gap: 3.567 eV
gap in the hybrid: 6.219 eV
mean inverse hole mass: 0.03 per electron mass
mean inverse electron mass: 2.05 per electron mass

Polymorph S4 at 1500 K, from its state S6 alone, its lowest in free energy:
volume: 26.34 Å³/atom
r²SCAN+rVV10 gap: 3.552 eV
r²SCAN+rVV10 direct gap: 3.567 eV
gap in the hybrid: 6.219 eV
mean inverse hole mass: 0.03 per electron mass
mean inverse electron mass: 2.05 per electron mass

Polymorph S4 at 1800 K, from its state S6 alone, its lowest in free energy:
volume: 26.34 Å³/atom
r²SCAN+rVV10 gap: 3.552 eV
r²SCAN+rVV10 direct gap: 3.567 eV
gap in the hybrid: 6.219 eV
mean inverse hole mass: 0.03 per electron mass
mean inverse electron mass: 2.05 per electron mass

Polymorph S16, which is taken as one ordered structure:
volume: 26.44 Å³/atom
r²SCAN+rVV10 gap: 3.454 eV
r²SCAN+rVV10 direct gap: 3.477 eV
gap in the hybrid: 6.125 eV
mean inverse hole mass: 0.08 per electron mass
mean inverse electron mass: 2.05 per electron mass

Polymorph S167, which is taken as one ordered structure:
volume: 28.38 Å³/atom
r²SCAN+rVV10 gap: 2.878 eV
r²SCAN+rVV10 direct gap: 2.881 eV
gap in the hybrid: 5.888 eV
mean inverse hole mass: 0.01 per electron mass
mean inverse electron mass: 2.08 per electron mass

Polymorph S818, which is taken as one ordered structure:
volume: 27.66 Å³/atom
r²SCAN+rVV10 gap: 2.166 eV
r²SCAN+rVV10 direct gap: 2.265 eV
gap in the hybrid: 4.839 eV
mean inverse hole mass: 0.09 per electron mass
mean inverse electron mass: 3.42 per electron mass

The average r²SCAN+rVV10 gap of polymorph F3 at 900 K, as each ordering's share times its value:
F3-1: 0.9143 × 3.081 = 2.8168
F3-3: 0.0857 × 3.022 = 0.2590
The sum is 3.0758 over shares of 1.0000, which gives 3.076 eV.

The mean density of states of polymorph F1 at 300 K, per eV and atom, every 0.2 eV from -8 eV, with each ordering's valence top or Fermi level at 0:
0.00 0.00 0.00 0.00 0.00 0.31 1.91 1.98 0.43 0.78 0.75 0.24 0.36 0.56 0.58 0.26 0.03 0.33 0.91 0.92 0.96 1.08 0.98 1.03 1.23 1.33 1.23 0.98 1.15 0.98 0.41 0.45 0.23 0.20 0.11 0.04 0.39 0.46 0.04 0.26 0.31 0.02 0.00 0.00 0.00 0.00 0.00 0.00 0.00 0.00 0.00 0.00 0.00 0.00 0.00 0.01 0.06 0.25 0.32 0.39 0.37 0.46 0.56 0.60 0.53 0.43 0.41 0.47 0.44 0.41 0.43 0.50 0.52 0.59 0.58 0.61 0.65

The mean density of states of polymorph F1 at 900 K, per eV and atom, every 0.2 eV from -8 eV, with each ordering's valence top or Fermi level at 0:
0.00 0.00 0.00 0.00 0.00 0.31 1.91 1.98 0.43 0.78 0.75 0.24 0.36 0.56 0.58 0.26 0.03 0.33 0.91 0.92 0.96 1.08 0.98 1.03 1.23 1.33 1.23 0.98 1.15 0.98 0.41 0.45 0.23 0.20 0.11 0.04 0.39 0.46 0.04 0.26 0.31 0.02 0.00 0.00 0.00 0.00 0.00 0.00 0.00 0.00 0.00 0.00 0.00 0.00 0.00 0.01 0.06 0.25 0.32 0.39 0.37 0.46 0.56 0.60 0.53 0.43 0.41 0.47 0.44 0.41 0.43 0.50 0.52 0.59 0.58 0.61 0.65

The mean density of states of polymorph F2 at 300 K, per eV and atom, every 0.2 eV from -8 eV, with each ordering's valence top or Fermi level at 0:
0.00 0.00 0.00 0.00 0.08 1.03 1.84 1.27 0.37 0.78 0.78 0.26 0.46 0.51 0.61 0.17 0.04 0.40 0.81 1.11 1.02 0.99 0.95 1.21 1.26 1.43 1.32 1.07 0.77 0.52 0.53 0.43 0.13 0.42 0.12 0.00 0.20 0.63 0.11 0.32 0.24 0.01 0.00 0.00 0.00 0.00 0.00 0.00 0.00 0.00 0.00 0.00 0.00 0.00 0.00 0.02 0.03 0.23 0.31 0.45 0.31 0.47 0.60 0.64 0.62 0.49 0.46 0.51 0.47 0.44 0.43 0.48 0.49 0.58 0.53 0.57 0.71

The mean density of states of polymorph F2 at 900 K, per eV and atom, every 0.2 eV from -8 eV, with each ordering's valence top or Fermi level at 0:
0.00 0.00 0.00 0.00 0.08 1.03 1.84 1.27 0.37 0.78 0.78 0.26 0.46 0.51 0.61 0.17 0.04 0.40 0.81 1.11 1.02 0.99 0.95 1.21 1.26 1.43 1.32 1.07 0.77 0.52 0.53 0.43 0.13 0.42 0.12 0.00 0.20 0.63 0.11 0.32 0.24 0.01 0.00 0.00 0.00 0.00 0.00 0.00 0.00 0.00 0.00 0.00 0.00 0.00 0.00 0.02 0.03 0.23 0.31 0.45 0.31 0.47 0.60 0.64 0.62 0.49 0.46 0.51 0.47 0.44 0.43 0.48 0.49 0.58 0.53 0.57 0.71

The mean density of states of polymorph F3 at 300 K, per eV and atom, every 0.2 eV from -8 eV, with each ordering's valence top or Fermi level at 0:
0.00 0.00 0.00 0.00 0.01 0.45 1.81 1.68 0.61 0.74 0.88 0.22 0.43 0.52 0.46 0.32 0.10 0.39 0.95 0.98 0.92 0.91 0.94 1.14 1.36 1.22 1.30 1.10 1.06 0.46 0.38 0.49 0.36 0.32 0.20 0.01 0.27 0.57 0.10 0.27 0.28 0.03 0.00 0.00 0.00 0.00 0.00 0.00 0.00 0.00 0.00 0.00 0.00 0.00 0.00 0.01 0.02 0.21 0.28 0.46 0.37 0.47 0.54 0.56 0.67 0.39 0.48 0.55 0.48 0.47 0.47 0.45 0.47 0.51 0.47 0.58 0.66

The mean density of states of polymorph F3 at 900 K, per eV and atom, every 0.2 eV from -8 eV, with each ordering's valence top or Fermi level at 0:
0.00 0.00 0.00 0.00 0.01 0.46 1.81 1.68 0.64 0.74 0.85 0.23 0.42 0.52 0.46 0.32 0.11 0.41 0.93 0.97 0.93 0.91 0.94 1.14 1.34 1.21 1.30 1.10 1.05 0.46 0.38 0.50 0.37 0.32 0.19 0.01 0.28 0.56 0.11 0.26 0.27 0.03 0.00 0.00 0.00 0.00 0.00 0.00 0.00 0.00 0.00 0.00 0.00 0.00 0.00 0.01 0.02 0.21 0.29 0.45 0.38 0.48 0.53 0.55 0.66 0.40 0.48 0.54 0.48 0.47 0.47 0.46 0.47 0.51 0.48 0.58 0.66

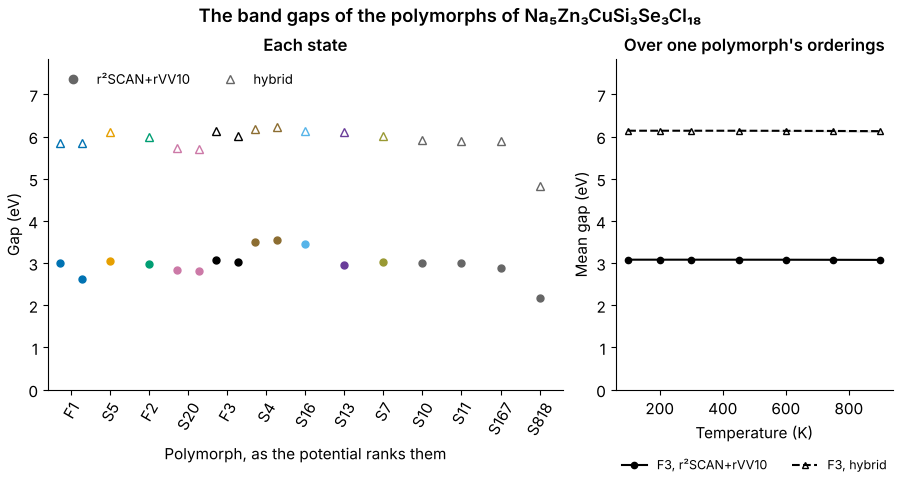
Left, the gaps of each polymorph's states that have DFT, with the hybrid's as triangles; in r²SCAN+rVV10 F1 has 2.63 to 2.99 eV, counting the cell that began quasirandom. Right, each polymorph with shared sites averaged over its own static orderings alone, with their spread shaded. In r²SCAN+rVV10 F3 has 3.08 eV at 300 K and 3.08 at 900 K.

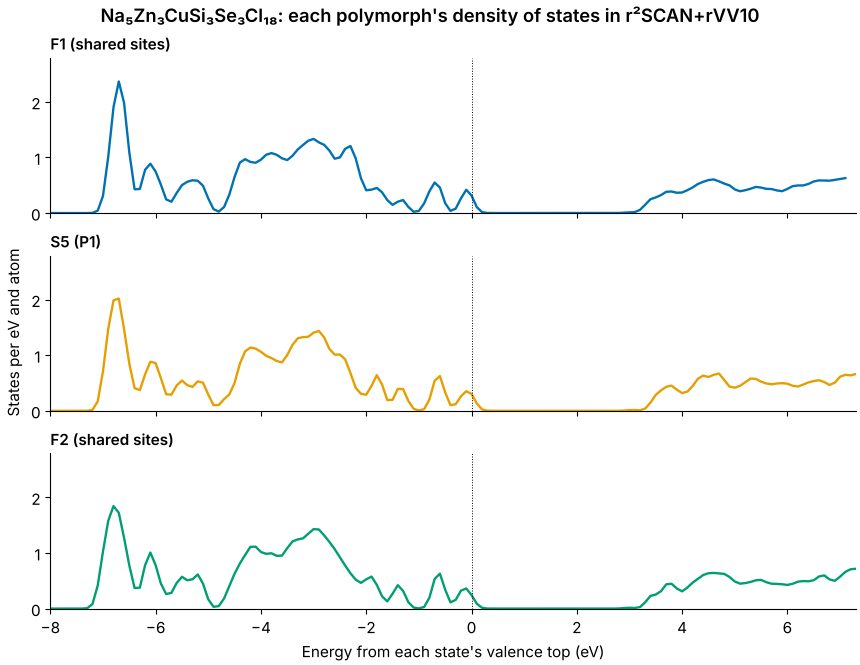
The density of states of F1, S5 and F2, the lowest 3 polymorphs in the potential at 300 K that have DFT. Each state's valence top is put at 0, and each is smeared by 0.1 eV.
